# Inelastic neutron scattering: TiXeO3, polymorph S18

The nominal charges in TiXeO3 are Ti +4, Xe +2 and O -2.

The phonons here are calculated in the learned interatomic potential that was used for the structure search.

A neutron that creates a phonon loses that phonon's energy, so the scattering at each momentum transfer Q maps the spectrum. For one mode of angular frequency ω and eigenvector e, the strength is |Σ b·exp(−Q·U·Q/2)·(Q·e)/√m|²·(n + 1)·ħ/(2ω). Σ runs over the primitive cell's N atoms, b is the natural element's coherent scattering length in pymatgen's table, U the atom's mean square displacement, m its mass and n the mode's occupation. The dynamical matrix is taken at Q with the atoms' positions in its phases, so e already holds the phase factor through which the atoms interfere. S(Q, E) is the sum of the strengths in an energy bin, averaged over the directions of Q, and divided by N and by the bin's width. Modes under 0.1 THz are left out.

## Polymorph S18

The phonons are the learned potential's, from a supercell of 1920 atoms. In each of 40 shells of Q, 0.25 1/Å thick, 100 vectors were drawn at random. The table gives S(Q, E) in thousandths of fm² per meV and atom, averaged over ranges of Q in 1/Å. Empty rows are skipped. Below the optical modes the scattering comes from few of the vectors, and is the least sure. Warming fills the low modes, but its thermal factor also weakens every one-phonon line, so the warm spectrum can lie under the cold one at high energies.

| Energy (meV) | 20 K, Q 0 to 2 | 20 K, Q 2 to 4 | 20 K, Q 4 to 6 | 20 K, Q 6 to 8 | 20 K, Q 8 to 10 | 300 K, Q 2 to 10 |
| --- | --- | --- | --- | --- | --- | --- |
| 0.0 to 2.6 | 40.3 | 259.1 | 448.4 | 484.0 | 380.4 | 285.2 |
| 2.6 to 5.2 | 43.8 | 212.7 | 426.1 | 467.9 | 370.9 | 129.7 |
| 5.2 to 7.8 | 17.2 | 70.1 | 128.8 | 136.2 | 95.9 | 59.9 |
| 7.8 to 10.4 | 10.9 | 47.5 | 74.8 | 75.5 | 62.7 | 30.6 |
| 10.4 to 13.0 | 0.0 | 4.5 | 10.6 | 17.3 | 29.2 | 26.3 |
| 13.0 to 15.6 | 0.1 | 4.9 | 13.5 | 20.5 | 32.9 | 27.9 |
| 15.6 to 18.1 | 0.1 | 5.4 | 13.0 | 21.8 | 34.9 | 25.2 |
| 18.1 to 20.7 | 0.4 | 6.6 | 17.5 | 24.8 | 44.3 | 28.1 |
| 20.7 to 23.3 | 0.6 | 6.5 | 18.2 | 26.5 | 41.8 | 26.2 |
| 23.3 to 25.9 | 1.0 | 12.2 | 31.3 | 51.4 | 84.9 | 45.1 |
| 25.9 to 28.5 | 1.5 | 13.7 | 32.7 | 54.2 | 82.9 | 43.5 |
| 28.5 to 31.1 | 1.4 | 10.9 | 24.0 | 46.2 | 63.4 | 33.6 |
| 31.1 to 33.7 | 0.6 | 5.5 | 14.3 | 24.5 | 39.0 | 17.6 |
| 33.7 to 36.3 | 0.2 | 2.3 | 5.8 | 10.5 | 16.2 | 7.4 |
| 36.3 to 38.9 | 0.2 | 3.5 | 8.8 | 14.1 | 20.3 | 9.9 |
| 38.9 to 41.5 | 0.2 | 3.4 | 10.9 | 15.1 | 24.9 | 11.5 |
| 41.5 to 44.1 | 0.5 | 5.1 | 12.2 | 23.3 | 38.0 | 16.7 |
| 44.1 to 46.7 | 1.5 | 11.0 | 28.8 | 46.8 | 76.6 | 34.0 |
| 46.7 to 49.3 | 0.5 | 5.6 | 12.8 | 22.9 | 37.2 | 15.8 |
| 49.3 to 51.9 | 0.2 | 1.4 | 4.1 | 8.1 | 11.9 | 5.1 |
| 51.9 to 54.4 | 0.3 | 1.3 | 4.4 | 9.8 | 12.3 | 5.3 |
| 54.4 to 57.0 | 1.1 | 6.7 | 18.0 | 35.8 | 45.6 | 18.8 |
| 57.0 to 59.6 | 0.8 | 4.3 | 11.5 | 20.3 | 32.8 | 11.9 |
| 59.6 to 62.2 | 0.8 | 4.0 | 9.1 | 16.2 | 25.1 | 9.6 |
| 62.2 to 64.8 | 0.7 | 2.7 | 5.9 | 13.2 | 18.9 | 7.4 |
| 64.8 to 67.4 | 0.1 | 1.2 | 2.8 | 5.0 | 6.8 | 3.1 |
| 67.4 to 70.0 | 0.1 | 1.4 | 3.9 | 7.8 | 11.0 | 4.7 |
| 70.0 to 72.6 | 0.3 | 2.2 | 6.1 | 9.4 | 13.5 | 5.9 |
| 72.6 to 75.2 | 0.4 | 2.5 | 7.6 | 13.8 | 21.6 | 8.5 |
| 75.2 to 77.8 | 0.2 | 0.9 | 2.3 | 5.2 | 7.7 | 3.0 |
| 77.8 to 80.4 | 0.2 | 0.7 | 1.3 | 2.9 | 3.6 | 1.6 |
| 80.4 to 83.0 | 0.1 | 0.3 | 0.8 | 1.2 | 2.1 | 0.7 |
| 83.0 to 85.6 | 1.1 | 6.6 | 17.6 | 32.3 | 48.2 | 15.4 |
| 85.6 to 88.1 | 0.3 | 1.7 | 4.0 | 9.9 | 11.8 | 4.1 |
| 88.1 to 90.7 | 0.0 | 0.4 | 0.5 | 1.3 | 1.7 | 0.6 |
| 90.7 to 93.3 | 0.2 | 0.9 | 2.1 | 4.1 | 4.6 | 2.1 |
| 93.3 to 95.9 | 0.4 | 1.5 | 3.5 | 9.2 | 10.7 | 4.6 |
| 95.9 to 98.5 | 0.7 | 2.2 | 6.3 | 10.6 | 16.9 | 6.6 |
| 98.5 to 101.1 | 0.5 | 1.6 | 5.3 | 8.5 | 12.2 | 5.1 |
| 101.1 to 103.7 | 0.2 | 1.1 | 2.7 | 4.7 | 6.6 | 2.7 |
| 103.7 to 106.3 | 0.2 | 0.8 | 1.7 | 3.3 | 3.6 | 1.7 |
| 106.3 to 108.9 | 0.1 | 0.3 | 1.3 | 1.6 | 2.5 | 1.0 |
| 108.9 to 111.5 | 0.0 | 0.0 | 0.0 | 0.0 | 0.0 | 0.0 |
| 194.4 to 197.0 | 0.3 | 3.0 | 2.8 | 2.1 | 2.1 | 0.0 |

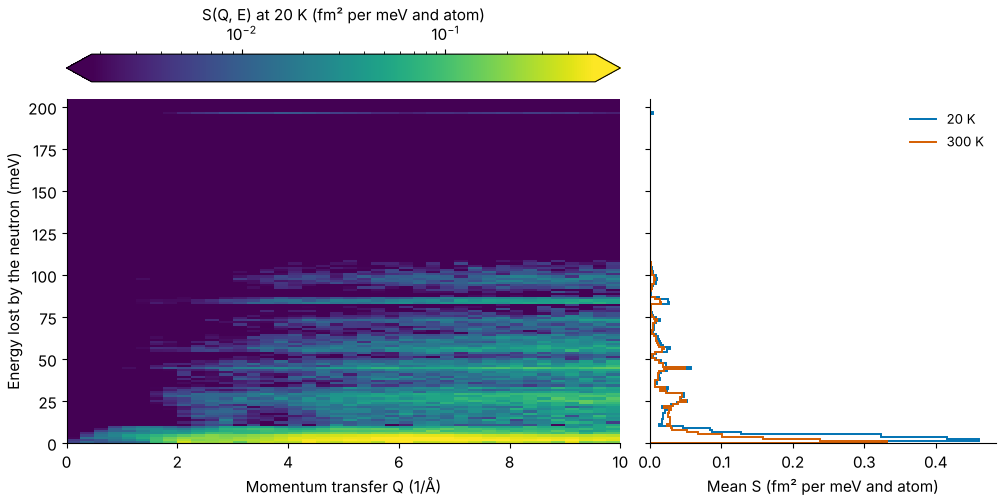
The coherent one-phonon scattering by a powder of S18 at 20 K (left, on a logarithmic scale), and its mean over Q from 2 to 10 1/Å at two temperatures (right). The speckle comes from sampling 100 vectors in each shell of Q.

These are the peaks of the mean spectrum at 20 K. A peak is a bin, 1.30 meV wide, that stands over three combined standard errors above the dip between it and any higher one. The search starts after the first bin that lies wholly above 0.1 THz, and at most the ten highest are listed. The spectrum is highest at 1.9 meV, with S = 0.4609 ±0.0058, but that bin doesn't pass this test, so the table omits it.

| Energy (meV) | THz | S (fm² per meV and atom) | Standard error of S over ten batches of directions |
| --- | --- | --- | --- |
| 20.1 | 4.86 | 0.0246 | ±0.0018 |
| 25.3 | 6.11 | 0.0519 | ±0.0031 |
| 33.1 | 7.99 | 0.0252 | ±0.0018 |
| 44.7 | 10.81 | 0.0582 | ±0.0035 |
| 56.4 | 13.63 | 0.0290 | ±0.0009 |
| 73.2 | 17.71 | 0.0146 | ±0.0007 |
| 83.6 | 20.22 | 0.0269 | ±0.0010 |
| 97.9 | 23.66 | 0.0096 | ±0.0005 |
| 196.4 | 47.49 | 0.0050 | ±0.0001 |

## Limits

The bars cover the sampling alone. Incoherent scattering, absorption, scattering by several phonons and the modes' widths are left out, as is which Q and E an instrument can reach. For these phonons DFT's structure of S18 was relaxed afresh in the learned potential, which changed it by 1.9% in volume and up to 0.82 Å in an atom's place. The phonons are those of the result, which can differ from the search's structure too. No separate long-range electric term is added to the phonons, so the splitting of longitudinal from transverse optical modes is missing at Γ and rough near it. The potential has no spins, and magnetic scattering is left out.
